# Raman spectra of a single crystal: CeCr2AgO8, polymorph S1

The nominal charges in CeCr2AgO8 are Ce +3, Cr +6, Ag +1 and O -2.

The modes are from r²SCAN+rVV10 with a Hubbard U of 4.61 eV on Ce, and the response to a field from HSE06, in our DFT code. The log of the vibrations tells of the spins and the U.

A single crystal shows a mode's Raman tensor entry by entry. With the laser polarised along i and the analyser along j, a line's area goes as the square of the entry ij, summed over a degenerate mode's partners, times (ν₀ − ν)⁴ (n + 1)/ν, as in a powder. The tensors are those calculated for the Raman spectrum, in the Cartesian axes of the relaxed cell, and are printed in its log.

The largest area is that of the mode at 881 cm⁻¹ (Ag) in the geometry yy, where the squared entry is 131.9378 Å⁴/amu. With that as 100, at 532 nm and 300 K, the areas are:

| cm⁻¹ | Symmetry | xx | yy | zz | yz | xz | xy |
| --- | --- | --- | --- | --- | --- | --- | --- |
| 50.6 | Ag | 24.6 | 4.3 | 0.4 | 14.7 | 0.4 | 3.2 |
| 61.8 | Ag | 2.0 | 4.3 | 1.7 | 0.6 | 0.2 | 0.1 |
| 78.7 | Ag | 1.5 | 20.1 | 3.2 | 0.2 | 0.4 | 1.2 |
| 85.7 | Ag | 3.8 | 1.9 | 7.9 | 0.1 | 1.1 | 3.7 |
| 92.8 | Ag | 6.0 | 3.3 | 3.3 | 7.4 | 11.5 | 0.3 |
| 108.1 | Ag | 14.4 | 0.8 | 1.5 | 0.1 | 0.2 | 0.0 |
| 131.8 | Ag | 5.1 | 0.7 | 0.2 | 0.3 | 0.5 | 1.3 |
| 139.6 | Ag | 6.3 | 4.9 | 1.5 | 2.3 | 0.3 | 0.4 |
| 142.0 | Ag | 4.3 | 2.5 | 5.9 | 1.6 | 0.1 | 0.9 |
| 147.0 | Ag | 0.5 | 5.0 | 0.2 | 0.1 | 6.3 | 0.0 |
| 163.9 | Ag | 1.4 | 0.0 | 0.1 | 0.0 | 1.0 | 0.6 |
| 170.6 | Ag | 2.6 | 2.1 | 0.4 | 0.6 | 0.2 | 0.0 |
| 182.2 | Ag | 12.9 | 13.4 | 10.1 | 0.2 | 0.6 | 0.3 |
| 197.4 | Ag | 1.3 | 0.4 | 3.6 | 0.0 | 0.7 | 1.9 |
| 204.0 | Ag | 1.7 | 1.7 | 0.0 | 1.8 | 2.7 | 0.2 |
| 213.1 | Ag | 4.3 | 0.0 | 6.9 | 0.8 | 0.0 | 1.9 |
| 224.6 | Ag | 0.1 | 1.5 | 0.0 | 0.1 | 0.0 | 1.9 |
| 231.6 | Ag | 7.0 | 9.6 | 1.4 | 0.0 | 0.2 | 0.7 |
| 341.2 | Ag | 16.5 | 58.2 | 7.5 | 1.8 | 4.5 | 0.5 |
| 344.3 | Ag | 5.6 | 14.6 | 20.6 | 0.2 | 1.5 | 0.0 |
| 354.0 | Ag | 5.8 | 2.8 | 0.2 | 2.3 | 35.7 | 0.3 |
| 370.4 | Ag | 7.2 | 1.4 | 0.5 | 0.8 | 5.9 | 2.3 |
| 381.7 | Ag | 23.6 | 1.0 | 4.8 | 4.1 | 9.0 | 0.0 |
| 394.7 | Ag | 1.8 | 6.1 | 16.3 | 0.4 | 17.8 | 1.0 |
| 401.8 | Ag | 11.7 | 2.9 | 1.9 | 0.3 | 3.3 | 0.7 |
| 405.1 | Ag | 0.1 | 3.7 | 5.0 | 1.6 | 0.4 | 0.5 |
| 445.9 | Ag | 1.2 | 2.5 | 10.4 | 3.5 | 0.7 | 2.0 |
| 465.9 | Ag | 0.1 | 6.4 | 3.1 | 12.8 | 7.7 | 0.3 |
| 859.3 | Ag | 0.2 | 0.4 | 0.5 | 0.3 | 0.0 | 2.4 |
| 866.4 | Ag | 45.2 | 18.5 | 4.3 | 0.0 | 0.9 | 1.3 |
| 880.5 | Ag | 69.7 | 100.0 | 50.2 | 0.0 | 3.3 | 1.3 |
| 887.3 | Ag | 1.2 | 1.2 | 3.2 | 0.3 | 0.0 | 5.5 |
| 906.3 | Ag | 16.8 | 7.3 | 25.8 | 6.6 | 3.4 | 0.2 |
| 915.7 | Ag | 45.4 | 31.9 | 64.3 | 3.8 | 1.6 | 1.2 |
| 921.4 | Ag | 6.2 | 0.0 | 1.2 | 1.1 | 0.0 | 0.4 |
| 948.6 | Ag | 13.0 | 2.8 | 4.4 | 2.0 | 5.4 | 0.5 |

The Raman tensors are static ones, which hold for a laser well below the crystal's electronic transitions. On its k-mesh, r²SCAN+rVV10+U gives a gap of 1.55 eV and a smallest direct gap of 1.59 eV. The HSE06 run for the field gives a gap of 1.96 eV on its own mesh. The laser's 2.33 eV is above every gap calculated here, so the crystal is likely to absorb the light and scatter it resonantly.

These gaps are only a guide to where absorption starts, since semilocal functionals tend to make gaps too small, a k-mesh can miss the band edges, and excitons are left out. The modes' frequencies and symmetries don't depend on the laser, but the strengths are those of scattering far from resonance, and a spectrum measured with this laser may have different ones.

A band gap doesn't give the energies of any transitions within the f shell of Ce, which can lie below it. One near the laser's energy could change the lines' strengths.

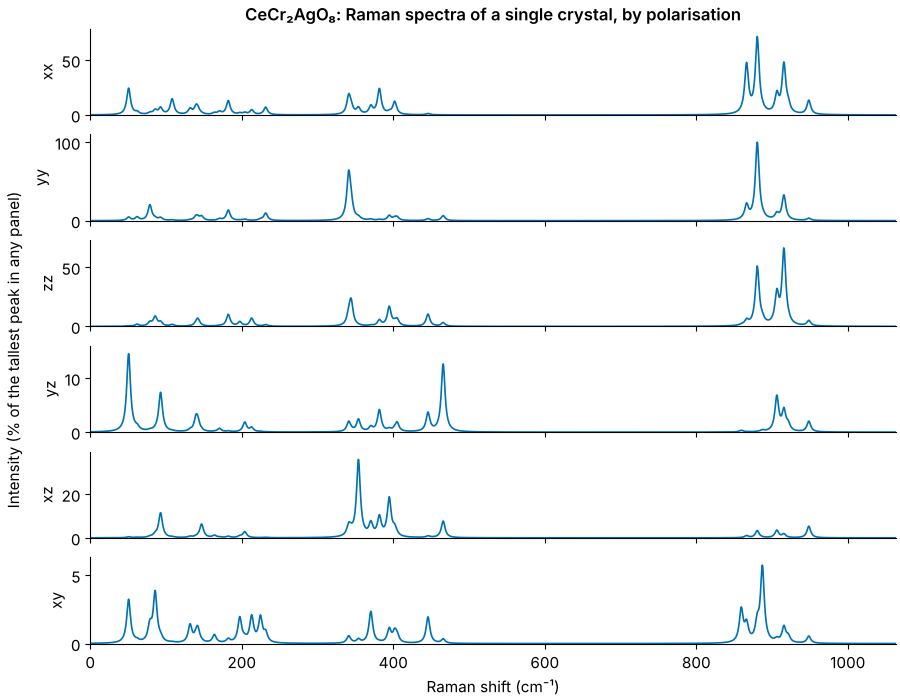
The Raman spectra of a single crystal of polymorph S1 of CeCr2AgO8 at 532 nm and 300 K, with resonance left out. Each panel's two letters are the Cartesian axes along which the incoming and the scattered light are polarised, and each has its own scale. Lines are drawn 6 cm⁻¹ wide.
